# Bound pairs of defects: CrGaPRu3O9, polymorph F2

The nominal charges in CrGaPRu3O9 are Cr +3, Ga +3, P +3, Ru +3 and O -2.

Defects of opposite charge attract, and two antisites that undo each other can sit side by side. So the cheapest neutral exchanges or pairs of vacancies were put in one cell and relaxed, the first on its chosen site and the second on the nearest site of its kind. A vacancy near its own interstitial wasn't tried. Such a pair may heal, but where it doesn't it can be much cheaper than the two apart. Such a cell is neutral, but its dipole still meets its images. That is taken away as for two point charges, of the size that the two have when apart, in the static permittivity, and half of it joins the error bar, taken at their nominal charges if those are larger.

The supercell of 120 atoms, the settings of VASP's r²SCAN+rVV10+U, the formation energy and the crystal's chemical potentials are those of the native point defects. There the perfect cell's energy was −1455.5588 eV, and the band edges gave E_v = 6.893 eV and a gap of 0.76 eV.

## The Cr-on-Ga antisite with the Ga-on-Cr antisite

The two sites are 2.95 Å apart in the perfect crystal. VASP printed this energy after each step of the relaxation, in eV, and then these last iterations.

```
   1 F= -.14548089E+04 E0= -.14548089E+04  d E =-.839483E-48  mag=    -8.0005
   1 F= -.14550603E+04 E0= -.14550603E+04  d E =-.145506E+04  mag=    -8.0000
   2 F= -.14552856E+04 E0= -.14552856E+04  d E =-.145529E+04  mag=    -8.0000
   3 F= -.14552655E+04 E0= -.14552655E+04  d E =-.145527E+04  mag=    -8.0000
   4 F= -.14553460E+04 E0= -.14553460E+04  d E =-.145535E+04  mag=    -8.0000
   5 F= -.14553621E+04 E0= -.14553621E+04  d E =-.145536E+04  mag=    -8.0000
   6 F= -.14553771E+04 E0= -.14553771E+04  d E =-.145538E+04  mag=    -8.0000
   7 F= -.14553765E+04 E0= -.14553765E+04  d E =-.145538E+04  mag=    -8.0000
   8 F= -.14553825E+04 E0= -.14553825E+04  d E =-.145538E+04  mag=    -8.0000
   9 F= -.14553813E+04 E0= -.14553813E+04  d E =-.145538E+04  mag=    -8.0000
  10 F= -.14553837E+04 E0= -.14553837E+04  d E =-.145538E+04  mag=    -8.0000
  11 F= -.14553822E+04 E0= -.14553822E+04  d E =-.145538E+04  mag=    -8.0000
  12 F= -.14553841E+04 E0= -.14553841E+04  d E =-.145538E+04  mag=    -8.0000
   1 F= -.14553827E+04 E0= -.14553827E+04  d E =-.118175E-21  mag=    -8.0000

       N       E                     dE             d eps       ncg     rms          rms(c)
...
DAV:   6    -0.145538600742E+04    0.11752E-02   -0.28953E-02  3384   0.424E-01    0.586E-01
DAV:   7    -0.145538270505E+04    0.33024E-02   -0.24471E-02  2800   0.376E-01    0.313E-01
DAV:   8    -0.145538301526E+04   -0.31021E-03   -0.95809E-03  2672   0.229E-01    0.227E-01
DAV:   9    -0.145538251043E+04    0.50484E-03   -0.95098E-04  1336   0.136E-01    0.167E-01
DAV:  10    -0.145538268381E+04   -0.17339E-03   -0.70404E-03  2616   0.181E-01    0.166E-01
DAV:  11    -0.145538265165E+04    0.32159E-04   -0.90201E-04  1264   0.959E-02
   1 F= -.14553827E+04 E0= -.14553827E+04  d E =-.118175E-21  mag=    -8.0000

  free  energy   TOTEN  =     -1455.38265165 eV
  energy  without entropy=    -1455.38265165  energy(sigma->0) =    -1455.38265165
```

With the other k-point the same atoms gave this.

```
   1 F= -.14553781E+04 E0= -.14553781E+04  d E =-.542171E-72  mag=    -8.0001
```

Among the native defects, the two relaxed states gave these values.

| State | E_defect − E_perfect (eV) | Far atoms' constant (V) | E_corr (eV) | E_f against the pure elements, at E_F = 0 (eV) |
|---|---|---|---|---|
| Cr-on-Ga antisite at 0 | −3.318 | 0.000 | 0.000 | −2.35 |
| Ga-on-Cr antisite at 0 | 3.471 | 0.000 | 0.000 | 2.50 |

The pair's cell lies −1455.3827 − (−1455.5588) = 0.176 eV from the perfect one, and its largest force ended at 0.074 eV/Å. The relaxation and the second sampling of k took 74 min of wall time on 16 CPU cores. Far apart the two are cheapest at charges 0 and 0, where they cost (−3.318) + (0.000) + (3.471) + (0.000) = 0.153 eV, counting each one's difference and its correction. Their binding energy is 0.153 − (0.176) = −0.02 ± 0.01 eV, where a positive value means that they attract. The error bar covers the k-points, the corrections and the three relaxations, and leaves out strain between images and the functional. An exchange adds and removes nothing, so the pair costs 0.18 eV under any conditions.

## The Cr-on-Ru antisite with the Ru-on-Cr antisite

The two sites are 3.53 Å apart in the perfect crystal. VASP printed this energy after each step of the relaxation, in eV, and then these last iterations.

```
   1 F= -.14531414E+04 E0= -.14531414E+04  d E =-.227265E-12  mag=    -3.9998
   1 F= -.14540613E+04 E0= -.14540613E+04  d E =-.145406E+04  mag=    -4.0010
   2 F= -.14541087E+04 E0= -.14541087E+04  d E =-.145411E+04  mag=    -4.0017
   3 F= -.14541883E+04 E0= -.14541883E+04  d E =-.145419E+04  mag=    -3.9986
   4 F= -.14542000E+04 E0= -.14542000E+04  d E =-.145420E+04  mag=    -3.9999
   5 F= -.14542430E+04 E0= -.14542430E+04  d E =-.145424E+04  mag=    -4.0001
   6 F= -.14542414E+04 E0= -.14542414E+04  d E =-.145424E+04  mag=    -4.0003
   7 F= -.14542538E+04 E0= -.14542538E+04  d E =-.145425E+04  mag=    -4.0006
   8 F= -.14542517E+04 E0= -.14542517E+04  d E =-.145425E+04  mag=    -4.0004
   9 F= -.14542558E+04 E0= -.14542558E+04  d E =-.145426E+04  mag=    -4.0001
  10 F= -.14542550E+04 E0= -.14542550E+04  d E =-.145426E+04  mag=    -3.9999
  11 F= -.14542567E+04 E0= -.14542567E+04  d E =-.145426E+04  mag=    -3.9998
   1 F= -.14542554E+04 E0= -.14542554E+04  d E =-.135751E-33  mag=    -4.0000

       N       E                     dE             d eps       ncg     rms          rms(c)
...
DAV:   6    -0.145425735000E+04    0.58875E-03   -0.14788E-02  3376   0.325E-01    0.437E-01
DAV:   7    -0.145425538627E+04    0.19637E-02   -0.12076E-02  2744   0.274E-01    0.235E-01
DAV:   8    -0.145425578581E+04   -0.39953E-03   -0.79964E-03  2712   0.194E-01    0.175E-01
DAV:   9    -0.145425540087E+04    0.38494E-03   -0.77387E-04  1256   0.122E-01    0.128E-01
DAV:  10    -0.145425545804E+04   -0.57175E-04   -0.37476E-03  2384   0.128E-01    0.120E-01
DAV:  11    -0.145425543617E+04    0.21871E-04   -0.29384E-04  1024   0.672E-02
   1 F= -.14542554E+04 E0= -.14542554E+04  d E =-.135751E-33  mag=    -4.0000

  free  energy   TOTEN  =     -1454.25543617 eV
  energy  without entropy=    -1454.25543617  energy(sigma->0) =    -1454.25543617
```

With the other k-point the same atoms gave this.

```
   1 F= -.14542437E+04 E0= -.14542437E+04  d E =-.319778E-40  mag=    -4.0001
```

Among the native defects, the two relaxed states gave these values.

| State | E_defect − E_perfect (eV) | Far atoms' constant (V) | E_corr (eV) | E_f against the pure elements, at E_F = 0 (eV) |
|---|---|---|---|---|
| Cr-on-Ru antisite at 0 | 7.991 | 0.000 | 0.000 | −3.97 |
| Ru-on-Cr antisite at 0 | −6.835 | 0.000 | 0.000 | 5.12 |

The pair's cell lies −1454.2554 − (−1455.5588) = 1.303 eV from the perfect one, and its largest force ended at 0.073 eV/Å. The relaxation and the second sampling of k took 59 min of wall time on 16 CPU cores. Far apart the two are cheapest at charges 0 and 0, where they cost (7.991) + (0.000) + (−6.835) + (0.000) = 1.156 eV, counting each one's difference and its correction. Their binding energy is 1.156 − (1.303) = −0.15 ± 0.01 eV, where a positive value means that they attract. The error bar covers the k-points, the corrections and the three relaxations, and leaves out strain between images and the functional. An exchange adds and removes nothing, so the pair costs 1.30 eV under any conditions.

## The Ga-on-Ru antisite with the Ru-on-Ga antisite

The two sites are 3.45 Å apart in the perfect crystal. VASP printed this energy after each step of the relaxation, in eV, and then these last iterations.

```
   1 F= -.14515744E+04 E0= -.14515743E+04  d E =-.251769E-03  mag=    -8.0064
   1 F= -.14531319E+04 E0= -.14531319E+04  d E =-.145313E+04  mag=    -7.9996
   2 F= -.14535872E+04 E0= -.14535872E+04  d E =-.145359E+04  mag=    -7.9997
   3 F= -.14537249E+04 E0= -.14537249E+04  d E =-.145372E+04  mag=    -7.9996
   4 F= -.14538868E+04 E0= -.14538868E+04  d E =-.145389E+04  mag=    -7.9999
   5 F= -.14539587E+04 E0= -.14539587E+04  d E =-.145396E+04  mag=    -8.0000
   6 F= -.14539769E+04 E0= -.14539769E+04  d E =-.145398E+04  mag=    -8.0000
   7 F= -.14539974E+04 E0= -.14539974E+04  d E =-.145400E+04  mag=    -8.0000
   8 F= -.14539997E+04 E0= -.14539997E+04  d E =-.145400E+04  mag=    -8.0000
   9 F= -.14540071E+04 E0= -.14540071E+04  d E =-.145401E+04  mag=    -8.0000
  10 F= -.14540083E+04 E0= -.14540083E+04  d E =-.145401E+04  mag=    -8.0000
  11 F= -.14540108E+04 E0= -.14540108E+04  d E =-.145401E+04  mag=    -8.0000
  12 F= -.14540107E+04 E0= -.14540107E+04  d E =-.145401E+04  mag=    -8.0000
  13 F= -.14540119E+04 E0= -.14540119E+04  d E =-.145401E+04  mag=    -8.0000
  14 F= -.14540119E+04 E0= -.14540119E+04  d E =-.145401E+04  mag=    -8.0000
  15 F= -.14540129E+04 E0= -.14540129E+04  d E =-.145401E+04  mag=    -8.0000
  16 F= -.14540117E+04 E0= -.14540117E+04  d E =-.145401E+04  mag=    -8.0000
   1 F= -.14540128E+04 E0= -.14540128E+04  d E =-.459702E-27  mag=    -8.0000

       N       E                     dE             d eps       ncg     rms          rms(c)
...
DAV:   3    -0.145403180214E+04    0.12996E-01   -0.18898E-02  2688   0.497E-01    0.772E-01
DAV:   4    -0.145401371471E+04    0.18087E-01   -0.40227E-02  2800   0.767E-01    0.342E-01
DAV:   5    -0.145401373235E+04   -0.17641E-04   -0.29635E-02  2736   0.417E-01    0.293E-01
DAV:   6    -0.145401345968E+04    0.27267E-03   -0.35919E-03  2552   0.171E-01    0.234E-01
DAV:   7    -0.145401285704E+04    0.60264E-03   -0.39176E-03  2536   0.144E-01    0.119E-01
DAV:   8    -0.145401283127E+04    0.25771E-04   -0.81721E-04  1208   0.892E-02
   1 F= -.14540128E+04 E0= -.14540128E+04  d E =-.459702E-27  mag=    -8.0000

  free  energy   TOTEN  =     -1454.01283127 eV
  energy  without entropy=    -1454.01283127  energy(sigma->0) =    -1454.01283127
```

With the other k-point the same atoms gave this.

```
   1 F= -.14539987E+04 E0= -.14539987E+04  d E =-.135270E-30  mag=    -8.0003
```

Among the native defects, the two relaxed states gave these values.

| State | E_defect − E_perfect (eV) | Far atoms' constant (V) | E_corr (eV) | E_f against the pure elements, at E_F = 0 (eV) |
|---|---|---|---|---|
| Ga-on-Ru antisite at 0 | 11.468 | 0.000 | 0.000 | −1.46 |
| Ru-on-Ga antisite at 0 | −10.155 | 0.000 | 0.000 | 2.77 |

The pair's cell lies −1454.0128 − (−1455.5588) = 1.546 eV from the perfect one, and its largest force ended at 0.028 eV/Å. The relaxation and the second sampling of k took 69 min of wall time on 16 CPU cores. Far apart the two are cheapest at charges 0 and 0, where they cost (11.468) + (0.000) + (−10.155) + (0.000) = 1.313 eV, counting each one's difference and its correction. Their binding energy is 1.313 − (1.546) = −0.23 ± 0.01 eV, where a positive value means that they attract. The error bar covers the k-points, the corrections and the three relaxations, and leaves out strain between images and the functional. An exchange adds and removes nothing, so the pair costs 1.55 eV under any conditions.

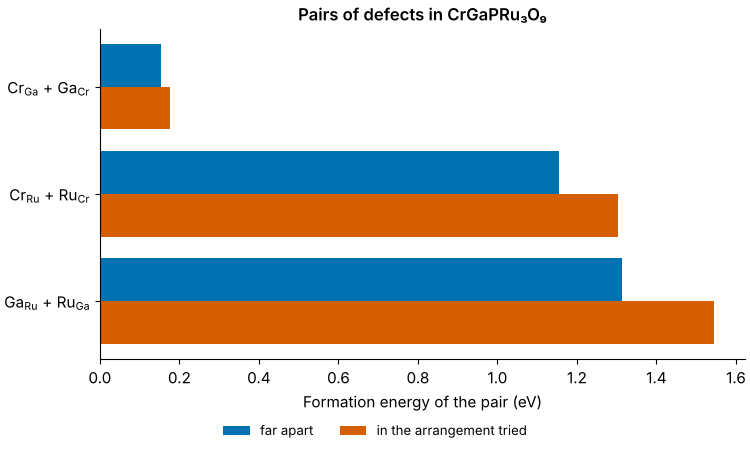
Each neutral pair's formation energy with its two defects far apart, and with the second on the nearest site of its kind to the first one's chosen site, which needn't be the closest pair in the crystal. The difference is their binding energy. A subscript is the site.

One arrangement of each pair was tried: the first defect on its chosen site, and the second on the nearest to that, which needn't be its own best. Another may bind more strongly.
